# Local structure and the atoms' vibrations: USb3Ir2, polymorph F1

USb3Ir2 is treated as an alloy, with no charges.

The potential here is PET-OMat (pet-omat-s v1.0.0), an open one that learned PBE and covers these elements. It has no spin–orbit coupling, and no bar covers that. U is given a mass of 238.03, and the heat and damage of radioactive decay are left out.

Total scattering and X-ray absorption fine structure see distances between atoms, blurred by vibration. Neighbours tend to move together, so the blur is less than their separate motions would give. For two atoms joined by the unit vector d, the mean square relative displacement is σ² = d·U₁·d + d·U₂·d − 2⟨(d·u₁)(d·u₂)⟩, where U is an atom's own mean square displacement and the last term is summed over all the phonons with their phases.

Polymorph F1's values are those of ordering F1-1 (C2/c, 24 atoms) alone. It stands for 100% of the weight at 300 K, which is its own and that of any other orderings that weren't calculated and are assigned to it. It is periodic, so disorder among the sites isn't included.

## Polymorph F1

The phonons are PET-OMat's, from a supercell of 288 atoms and a mesh of 10×8×8 wave vectors. Distances are those of its static structure, with no thermal expansion.

### Near contacts

Each row is a set of contacts that symmetry makes equal, in the first shell of its two elements. Two elements are listed if their shortest distance is within 1.25 times the larger of their nearest-neighbour distances. A shell ends at the widest gap in their distances that begins within 1.35 times the shortest. σ² is in Å². The last column is the share of the two atoms' separate motion at 300 K that their moving together removes.

| Pair | Length (Å) | In the primitive cell | σ² at 20 K | σ² at 100 K | σ² at 200 K | σ² at 300 K | σ² at 450 K | σ² at 600 K | Correlation |
| --- | --- | --- | --- | --- | --- | --- | --- | --- | --- |
| Sb–Sb | 2.924 | 1 | 0.0018 | 0.0024 | 0.0039 | 0.0055 | 0.0081 | 0.0107 | 66% |
| Sb–Sb | 2.924 | 1 | 0.0018 | 0.0024 | 0.0039 | 0.0056 | 0.0082 | 0.0109 | 65% |
| Sb–Sb | 2.926 | 1 | 0.0018 | 0.0025 | 0.0041 | 0.0058 | 0.0085 | 0.0113 | 64% |
| Sb–Sb | 2.927 | 1 | 0.0018 | 0.0024 | 0.0039 | 0.0056 | 0.0083 | 0.0109 | 64% |
| Sb–Sb | 2.927 | 1 | 0.0018 | 0.0024 | 0.0039 | 0.0056 | 0.0083 | 0.0109 | 64% |
| Sb–Sb | 2.929 | 1 | 0.0018 | 0.0024 | 0.0039 | 0.0056 | 0.0082 | 0.0109 | 65% |
| Sb–Ir | 2.631 | 1 | 0.0012 | 0.0015 | 0.0023 | 0.0032 | 0.0047 | 0.0062 | 66% |
| Sb–Ir | 2.631 | 1 | 0.0012 | 0.0015 | 0.0023 | 0.0032 | 0.0047 | 0.0062 | 66% |
| Sb–Ir | 2.631 | 1 | 0.0012 | 0.0015 | 0.0023 | 0.0032 | 0.0047 | 0.0062 | 66% |
| Sb–Ir | 2.632 | 1 | 0.0012 | 0.0015 | 0.0023 | 0.0032 | 0.0047 | 0.0062 | 66% |
| Sb–Ir | 2.632 | 1 | 0.0012 | 0.0015 | 0.0023 | 0.0032 | 0.0047 | 0.0062 | 66% |
| Sb–Ir | 2.632 | 1 | 0.0012 | 0.0015 | 0.0023 | 0.0032 | 0.0047 | 0.0062 | 66% |
| Sb–Ir | 2.632 | 1 | 0.0012 | 0.0015 | 0.0023 | 0.0032 | 0.0047 | 0.0062 | 66% |
| Sb–Ir | 2.633 | 1 | 0.0012 | 0.0015 | 0.0023 | 0.0033 | 0.0047 | 0.0062 | 66% |
| Sb–Ir | 2.633 | 1 | 0.0012 | 0.0015 | 0.0023 | 0.0032 | 0.0047 | 0.0062 | 66% |
| Sb–Ir | 2.634 | 1 | 0.0012 | 0.0015 | 0.0023 | 0.0033 | 0.0048 | 0.0063 | 66% |
| Sb–Ir | 2.634 | 1 | 0.0012 | 0.0015 | 0.0023 | 0.0033 | 0.0048 | 0.0063 | 66% |
| Sb–Ir | 2.634 | 1 | 0.0012 | 0.0015 | 0.0023 | 0.0033 | 0.0047 | 0.0063 | 66% |
| Sb–Ir | 2.663 | 1 | 0.0013 | 0.0016 | 0.0025 | 0.0035 | 0.0051 | 0.0067 | 61% |
| Sb–Ir | 2.663 | 1 | 0.0013 | 0.0016 | 0.0025 | 0.0035 | 0.0051 | 0.0067 | 61% |
| Sb–Ir | 2.663 | 1 | 0.0013 | 0.0016 | 0.0025 | 0.0035 | 0.0051 | 0.0067 | 60% |
| Sb–Ir | 2.663 | 1 | 0.0013 | 0.0016 | 0.0025 | 0.0035 | 0.0051 | 0.0067 | 61% |
| Sb–Ir | 2.663 | 1 | 0.0013 | 0.0016 | 0.0025 | 0.0035 | 0.0051 | 0.0067 | 61% |
| Sb–Ir | 2.664 | 1 | 0.0013 | 0.0016 | 0.0025 | 0.0035 | 0.0051 | 0.0067 | 61% |
| Sb–Ir | 2.664 | 1 | 0.0013 | 0.0016 | 0.0025 | 0.0035 | 0.0051 | 0.0067 | 61% |
| Sb–Ir | 2.664 | 1 | 0.0013 | 0.0016 | 0.0025 | 0.0035 | 0.0051 | 0.0067 | 61% |
| Sb–Ir | 2.664 | 1 | 0.0013 | 0.0016 | 0.0025 | 0.0035 | 0.0051 | 0.0067 | 61% |
| Sb–Ir | 2.664 | 1 | 0.0013 | 0.0016 | 0.0025 | 0.0035 | 0.0051 | 0.0068 | 61% |
| Sb–Ir | 2.665 | 1 | 0.0013 | 0.0016 | 0.0025 | 0.0035 | 0.0051 | 0.0068 | 60% |
| Sb–Ir | 2.665 | 1 | 0.0013 | 0.0016 | 0.0025 | 0.0035 | 0.0051 | 0.0068 | 60% |
| Sb–Ir | 2.721 | 1 | 0.0015 | 0.0021 | 0.0035 | 0.0050 | 0.0073 | 0.0097 | 60% |
| Sb–Ir | 2.721 | 1 | 0.0015 | 0.0021 | 0.0034 | 0.0049 | 0.0071 | 0.0095 | 60% |
| Sb–Ir | 2.722 | 1 | 0.0015 | 0.0021 | 0.0034 | 0.0049 | 0.0072 | 0.0095 | 60% |
| Sb–Ir | 2.722 | 1 | 0.0015 | 0.0021 | 0.0035 | 0.0050 | 0.0074 | 0.0098 | 61% |
| Sb–Ir | 2.722 | 1 | 0.0015 | 0.0021 | 0.0035 | 0.0050 | 0.0073 | 0.0097 | 59% |
| Sb–Ir | 2.723 | 1 | 0.0015 | 0.0021 | 0.0035 | 0.0050 | 0.0073 | 0.0097 | 60% |
| Sb–Ir | 2.723 | 1 | 0.0015 | 0.0021 | 0.0034 | 0.0049 | 0.0072 | 0.0096 | 60% |
| Sb–Ir | 2.723 | 1 | 0.0016 | 0.0022 | 0.0036 | 0.0052 | 0.0077 | 0.0101 | 61% |
| Sb–Ir | 2.724 | 1 | 0.0016 | 0.0022 | 0.0036 | 0.0051 | 0.0075 | 0.0100 | 61% |
| Sb–Ir | 2.724 | 1 | 0.0015 | 0.0021 | 0.0035 | 0.0050 | 0.0074 | 0.0097 | 61% |
| Sb–Ir | 2.726 | 1 | 0.0015 | 0.0021 | 0.0035 | 0.0051 | 0.0074 | 0.0099 | 59% |
| Sb–Ir | 2.727 | 1 | 0.0015 | 0.0022 | 0.0036 | 0.0052 | 0.0076 | 0.0100 | 59% |
| U–Sb | 3.278 | 1 | 0.0018 | 0.0031 | 0.0056 | 0.0081 | 0.0121 | 0.0161 | 36% |
| U–Sb | 3.278 | 1 | 0.0018 | 0.0032 | 0.0056 | 0.0082 | 0.0122 | 0.0162 | 36% |
| U–Sb | 3.279 | 1 | 0.0018 | 0.0031 | 0.0056 | 0.0081 | 0.0121 | 0.0160 | 36% |
| U–Sb | 3.279 | 1 | 0.0018 | 0.0031 | 0.0055 | 0.0081 | 0.0120 | 0.0160 | 36% |
| U–Sb | 3.279 | 1 | 0.0018 | 0.0032 | 0.0057 | 0.0083 | 0.0124 | 0.0164 | 35% |
| U–Sb | 3.280 | 1 | 0.0018 | 0.0032 | 0.0057 | 0.0084 | 0.0124 | 0.0165 | 35% |
| U–Sb | 3.281 | 1 | 0.0018 | 0.0031 | 0.0056 | 0.0081 | 0.0120 | 0.0160 | 36% |
| U–Sb | 3.281 | 1 | 0.0018 | 0.0031 | 0.0055 | 0.0081 | 0.0120 | 0.0159 | 36% |
| U–Sb | 3.282 | 1 | 0.0018 | 0.0032 | 0.0057 | 0.0084 | 0.0124 | 0.0165 | 35% |
| U–Sb | 3.282 | 1 | 0.0018 | 0.0031 | 0.0055 | 0.0081 | 0.0120 | 0.0159 | 36% |
| U–Sb | 3.283 | 1 | 0.0018 | 0.0031 | 0.0056 | 0.0082 | 0.0121 | 0.0161 | 37% |
| U–Sb | 3.285 | 1 | 0.0018 | 0.0031 | 0.0056 | 0.0082 | 0.0122 | 0.0162 | 36% |
| U–Sb | 3.481 | 1 | 0.0019 | 0.0032 | 0.0058 | 0.0085 | 0.0126 | 0.0167 | 43% |
| U–Sb | 3.484 | 1 | 0.0019 | 0.0032 | 0.0057 | 0.0083 | 0.0124 | 0.0164 | 41% |
| U–Sb | 3.484 | 1 | 0.0019 | 0.0032 | 0.0058 | 0.0084 | 0.0125 | 0.0166 | 40% |
| U–Sb | 3.485 | 1 | 0.0019 | 0.0032 | 0.0057 | 0.0084 | 0.0125 | 0.0166 | 40% |
| U–Sb | 3.485 | 1 | 0.0019 | 0.0032 | 0.0057 | 0.0084 | 0.0124 | 0.0165 | 40% |
| U–Sb | 3.485 | 1 | 0.0019 | 0.0032 | 0.0058 | 0.0084 | 0.0125 | 0.0166 | 41% |
| U–Sb | 3.485 | 1 | 0.0019 | 0.0032 | 0.0057 | 0.0084 | 0.0124 | 0.0165 | 41% |
| U–Sb | 3.488 | 1 | 0.0019 | 0.0032 | 0.0058 | 0.0085 | 0.0126 | 0.0167 | 41% |
| U–Sb | 3.488 | 1 | 0.0019 | 0.0032 | 0.0058 | 0.0085 | 0.0126 | 0.0167 | 40% |
| U–Sb | 3.489 | 1 | 0.0019 | 0.0032 | 0.0058 | 0.0085 | 0.0126 | 0.0167 | 40% |
| U–Sb | 3.489 | 1 | 0.0019 | 0.0032 | 0.0058 | 0.0085 | 0.0126 | 0.0167 | 40% |
| U–Sb | 3.491 | 1 | 0.0019 | 0.0033 | 0.0058 | 0.0086 | 0.0127 | 0.0169 | 41% |
| U–Sb | 3.757 | 1 | 0.0021 | 0.0039 | 0.0070 | 0.0103 | 0.0153 | 0.0204 | 20% |
| U–Sb | 3.759 | 1 | 0.0021 | 0.0039 | 0.0070 | 0.0103 | 0.0154 | 0.0204 | 19% |
| U–Sb | 3.759 | 1 | 0.0021 | 0.0039 | 0.0070 | 0.0104 | 0.0154 | 0.0205 | 20% |
| U–Sb | 3.760 | 1 | 0.0020 | 0.0038 | 0.0069 | 0.0102 | 0.0152 | 0.0202 | 20% |
| U–Sb | 3.761 | 1 | 0.0021 | 0.0039 | 0.0070 | 0.0104 | 0.0154 | 0.0205 | 19% |
| U–Sb | 3.763 | 1 | 0.0021 | 0.0039 | 0.0071 | 0.0105 | 0.0156 | 0.0208 | 20% |
| U–Sb | 3.764 | 1 | 0.0021 | 0.0038 | 0.0070 | 0.0102 | 0.0152 | 0.0202 | 20% |
| U–Sb | 3.765 | 1 | 0.0020 | 0.0038 | 0.0069 | 0.0102 | 0.0151 | 0.0201 | 20% |
| U–Sb | 3.765 | 1 | 0.0020 | 0.0038 | 0.0069 | 0.0102 | 0.0152 | 0.0201 | 21% |
| U–Sb | 3.765 | 1 | 0.0021 | 0.0039 | 0.0071 | 0.0104 | 0.0155 | 0.0206 | 19% |
| U–Sb | 3.766 | 1 | 0.0021 | 0.0038 | 0.0070 | 0.0102 | 0.0152 | 0.0202 | 21% |
| U–Sb | 3.769 | 1 | 0.0021 | 0.0039 | 0.0070 | 0.0103 | 0.0153 | 0.0204 | 20% |
| U–Ir | 2.897 | 1 | 0.0027 | 0.0068 | 0.0131 | 0.0196 | 0.0292 | 0.0389 | 22% |
| U–Ir | 2.901 | 1 | 0.0026 | 0.0062 | 0.0119 | 0.0177 | 0.0265 | 0.0352 | 23% |
| U–Ir | 2.912 | 1 | 0.0026 | 0.0063 | 0.0121 | 0.0180 | 0.0269 | 0.0358 | 21% |
| U–Ir | 2.915 | 1 | 0.0026 | 0.0063 | 0.0121 | 0.0180 | 0.0268 | 0.0357 | 22% |
| U–Ir | 2.915 | 1 | 0.0026 | 0.0063 | 0.0120 | 0.0179 | 0.0267 | 0.0356 | 22% |
| U–Ir | 2.920 | 1 | 0.0027 | 0.0069 | 0.0131 | 0.0196 | 0.0292 | 0.0389 | 22% |
| U–Ir | 2.991 | 1 | 0.0027 | 0.0068 | 0.0129 | 0.0193 | 0.0288 | 0.0383 | 14% |
| U–Ir | 2.991 | 1 | 0.0026 | 0.0066 | 0.0127 | 0.0189 | 0.0282 | 0.0376 | 14% |
| U–Ir | 2.992 | 1 | 0.0026 | 0.0063 | 0.0120 | 0.0179 | 0.0268 | 0.0356 | 14% |
| U–Ir | 2.994 | 1 | 0.0025 | 0.0062 | 0.0119 | 0.0177 | 0.0264 | 0.0352 | 16% |
| U–Ir | 2.997 | 1 | 0.0026 | 0.0062 | 0.0119 | 0.0177 | 0.0265 | 0.0353 | 14% |
| U–Ir | 3.000 | 1 | 0.0026 | 0.0064 | 0.0123 | 0.0182 | 0.0273 | 0.0363 | 12% |
| U–Ir | 3.002 | 1 | 0.0026 | 0.0064 | 0.0123 | 0.0183 | 0.0273 | 0.0364 | 12% |
| U–Ir | 3.003 | 1 | 0.0026 | 0.0063 | 0.0120 | 0.0179 | 0.0268 | 0.0356 | 14% |
| U–Ir | 3.004 | 1 | 0.0026 | 0.0064 | 0.0121 | 0.0181 | 0.0270 | 0.0359 | 13% |
| U–Ir | 3.007 | 1 | 0.0026 | 0.0065 | 0.0125 | 0.0186 | 0.0278 | 0.0371 | 13% |
| U–Ir | 3.008 | 1 | 0.0027 | 0.0071 | 0.0136 | 0.0202 | 0.0302 | 0.0402 | 12% |
| U–Ir | 3.009 | 1 | 0.0027 | 0.0067 | 0.0128 | 0.0191 | 0.0285 | 0.0379 | 13% |
| U–Ir | 3.638 | 1 | 0.0022 | 0.0049 | 0.0093 | 0.0138 | 0.0206 | 0.0275 | 6% |
| U–Ir | 3.639 | 1 | 0.0022 | 0.0049 | 0.0093 | 0.0138 | 0.0206 | 0.0274 | 7% |
| U–Ir | 3.641 | 1 | 0.0022 | 0.0049 | 0.0093 | 0.0138 | 0.0207 | 0.0275 | 6% |
| U–Ir | 3.641 | 1 | 0.0022 | 0.0049 | 0.0093 | 0.0138 | 0.0206 | 0.0274 | 6% |

Where a shell is narrow, a measurement sees its thermal σ² and the static variance of its lengths added together. By kind, and split at any gap of over 0.2 Å, these are:

| Pair | Contacts in the primitive cell | Mean length (Å) | Static variance (Å²) | Thermal σ² at 20 K (Å²) | At 300 K | Range of lengths (Å) | Range of σ² at 300 K |
| --- | --- | --- | --- | --- | --- | --- | --- |
| Sb–Sb | 6 | 2.926 | 0.0000 | 0.0018 | 0.0056 | 2.924 to 2.929 | 0.0055 to 0.0058 |
| Sb–Ir | 36 | 2.673 | 0.0014 | 0.0014 | 0.0039 | 2.631 to 2.727 | 0.0032 to 0.0052 |
| U–Sb from 3.28 Å | 24 | 3.383 | 0.0106 | 0.0018 | 0.0083 | 3.278 to 3.491 | 0.0081 to 0.0086 |
| U–Sb from 3.76 Å | 12 | 3.763 | 0.0000 | 0.0021 | 0.0103 | 3.757 to 3.769 | 0.0102 to 0.0105 |
| U–Ir from 2.90 Å | 18 | 2.970 | 0.0018 | 0.0026 | 0.0185 | 2.897 to 3.009 | 0.0177 to 0.0202 |
| U–Ir from 3.64 Å | 4 | 3.640 | 0.0000 | 0.0022 | 0.0138 | 3.638 to 3.641 | 0.0138 to 0.0138 |

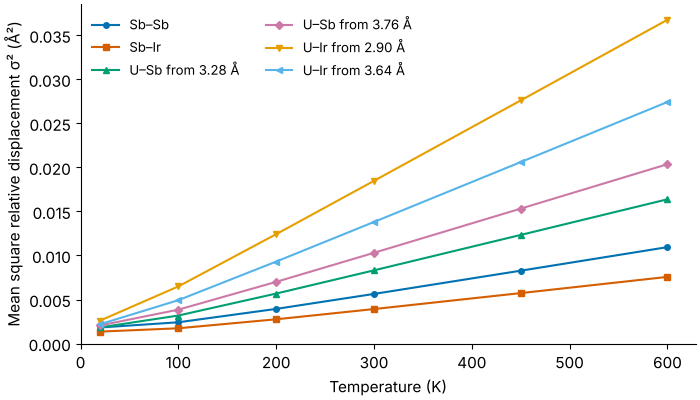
The mean σ² of each kind of near contact in F1. A stiff bond has a small value that rises slowly.

### Pair distribution

Every pair within 13.5 Å adds a Gaussian of variance σ² at its distance. With ρᵢⱼ(r) the pairs of two elements per Å and per atom, each counted from both of its atoms, ρ the atoms per Å³ and w an element's weight, G(r) = Σ wᵢ·wⱼ·ρᵢⱼ(r)/(⟨w⟩²·r) − 4πr·ρ. Here ρ = 1/22.092. For X-rays w is taken as the atomic number, and for neutrons it is the natural element's scattering length in pymatgen's table. At 300 K, in 1/Å²:

| r (Å) | X-rays | neutrons |
| --- | --- | --- |
| 1.20 | −0.68 | −0.68 |
| 1.30 | −0.74 | −0.74 |
| 1.40 | −0.80 | −0.80 |
| 1.50 | −0.85 | −0.85 |
| 1.60 | −0.91 | −0.91 |
| 1.70 | −0.97 | −0.97 |
| 1.80 | −1.02 | −1.02 |
| 1.90 | −1.08 | −1.08 |
| 2.00 | −1.14 | −1.14 |
| 2.10 | −1.19 | −1.19 |
| 2.20 | −1.25 | −1.25 |
| 2.30 | −1.31 | −1.31 |
| 2.40 | −1.36 | −1.36 |
| 2.50 | −1.18 | −1.15 |
| 2.60 | 2.36 | 2.78 |
| 2.70 | 3.62 | 4.14 |
| 2.80 | 0.89 | 0.93 |
| 2.90 | 0.98 | 0.80 |
| 3.00 | 0.82 | 0.64 |
| 3.10 | −0.08 | −0.23 |
| 3.20 | −0.24 | −0.54 |
| 3.30 | −0.05 | −0.48 |
| 3.40 | 0.13 | −0.33 |
| 3.50 | 0.87 | 0.31 |
| 3.60 | 0.77 | 0.27 |
| 3.70 | 0.21 | −0.25 |
| 3.80 | −0.08 | −0.44 |
| 3.90 | −0.18 | −0.31 |
| 4.00 | −0.17 | −0.07 |
| 4.10 | −0.38 | −0.11 |
| 4.20 | −0.01 | 0.47 |
| 4.30 | 0.59 | 1.33 |
| 4.40 | 0.35 | 1.04 |
| 4.50 | 0.14 | 0.77 |
| 4.60 | 0.81 | 1.67 |
| 4.70 | −0.29 | 0.17 |
| 4.80 | −1.74 | −1.59 |
| 4.90 | −2.25 | −2.14 |
| 5.00 | −1.84 | −1.66 |
| 5.10 | −0.92 | −0.71 |
| 5.20 | −0.32 | −0.28 |
| 5.30 | −0.30 | −0.54 |
| 5.40 | −0.44 | −0.87 |
| 5.50 | 0.13 | −0.48 |
| 5.60 | 0.42 | −0.22 |
| 5.70 | 0.09 | −0.38 |
| 5.80 | 1.54 | 1.10 |
| 5.90 | 2.99 | 2.57 |
| 6.00 | 2.17 | 2.00 |
| 6.10 | 0.94 | 1.07 |
| 6.20 | 0.18 | 0.44 |
| 6.30 | 0.03 | 0.22 |
| 6.40 | 0.55 | 0.66 |
| 6.50 | 0.01 | −0.01 |
| 6.60 | −0.96 | −0.90 |
| 6.70 | −1.30 | −1.15 |
| 6.80 | −1.41 | −1.38 |
| 6.90 | −0.89 | −0.93 |
| 7.00 | −0.11 | −0.09 |
| 7.10 | −0.39 | −0.47 |
| 7.20 | −0.25 | −0.47 |
| 7.30 | 0.29 | 0.02 |
| 7.40 | 0.57 | 0.13 |
| 7.50 | 0.88 | 0.36 |
| 7.60 | 0.78 | 0.55 |
| 7.70 | 0.18 | 0.48 |
| 7.80 | −0.71 | −0.19 |
| 7.90 | −1.57 | −1.08 |
| 8.00 | −1.71 | −1.19 |

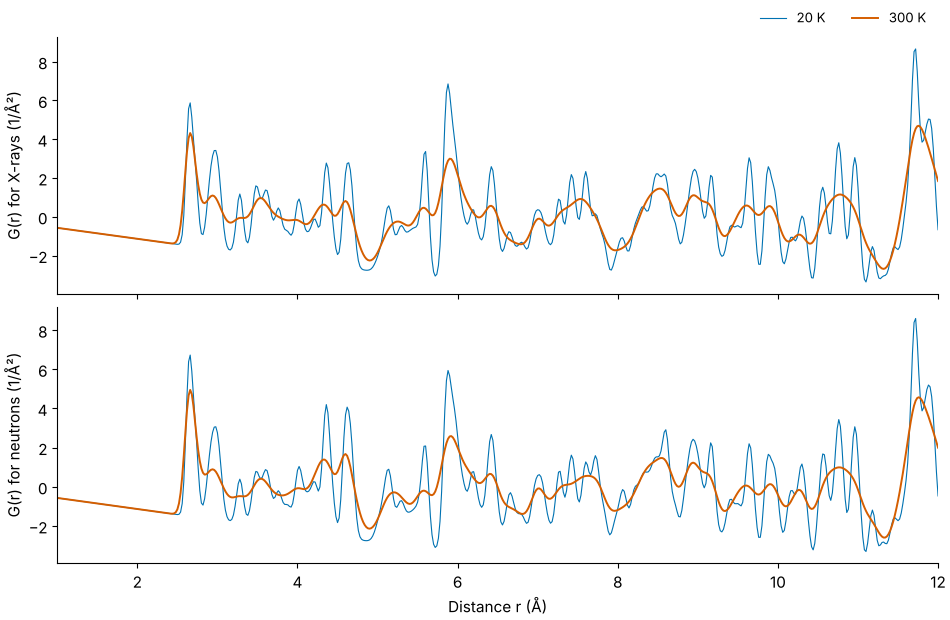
The reduced pair distribution function of F1 at 20 and 300 K, weighted for X-rays and for neutrons. The peaks' widths come from harmonic vibration alone, with no instrument's blur.

### Kinetic energies and isotopes

An atom's kinetic energy K is half of its share of every mode's energy, and its mean force constant is its mass times its mean square angular frequency. K exceeds the classical 3kT/2 by an amount that, when hot, goes as the force constant over the mass, so among one element's sites the stiffest draws the heavy isotopes most. Modes too soft to count elsewhere are given their classical energy here. For a nominal isotope one unit heavier than the element's mean mass m, whether or not it has one, ln β = (K/kT − 3/2)/(m + 1), to first order in the mass. For the first site below at 300 K that is (40.517/25.852 − 1.5)/(121.76 + 1) = 0.55×10⁻³. Between two phases at equilibrium the difference of their 1000 ln β is the vibrational part of the fractionation, per thousand. In the heaviest elements the nucleus's size matters more.

| Element | Atoms | Nearest neighbour (Å) | K at 20 K (meV) | K at 300 K | K at 600 K | Force constant (N/m) | 1000 ln β at 300 K | At 600 K |
| --- | --- | --- | --- | --- | --- | --- | --- | --- |
| Sb | 1 | 2.634 | 13.604 | 40.517 | 78.433 | 170 | 0.55 | 0.14 |
| Sb | 1 | 2.634 | 13.627 | 40.522 | 78.436 | 170 | 0.55 | 0.14 |
| Sb | 1 | 2.634 | 13.497 | 40.499 | 78.424 | 168 | 0.54 | 0.14 |
| Sb | 1 | 2.631 | 13.569 | 40.512 | 78.431 | 169 | 0.55 | 0.14 |
| Sb | 1 | 2.632 | 13.596 | 40.519 | 78.434 | 170 | 0.55 | 0.14 |
| Sb | 1 | 2.631 | 13.568 | 40.515 | 78.432 | 170 | 0.55 | 0.14 |
| Sb | 1 | 2.632 | 13.639 | 40.530 | 78.440 | 171 | 0.55 | 0.14 |
| Sb | 1 | 2.631 | 13.573 | 40.516 | 78.433 | 170 | 0.55 | 0.14 |
| Sb | 1 | 2.633 | 13.579 | 40.515 | 78.432 | 170 | 0.55 | 0.14 |
| Sb | 1 | 2.632 | 13.546 | 40.509 | 78.429 | 169 | 0.55 | 0.14 |
| Sb | 1 | 2.632 | 13.585 | 40.517 | 78.433 | 170 | 0.55 | 0.14 |
| Sb | 1 | 2.633 | 13.650 | 40.530 | 78.439 | 171 | 0.55 | 0.14 |
| Ir | 1 | 2.632 | 9.429 | 39.722 | 78.031 | 145 | 0.19 | 0.05 |
| Ir | 1 | 2.632 | 9.389 | 39.717 | 78.029 | 144 | 0.19 | 0.05 |
| Ir | 1 | 2.631 | 9.326 | 39.711 | 78.026 | 144 | 0.19 | 0.05 |
| Ir | 1 | 2.632 | 9.289 | 39.703 | 78.022 | 142 | 0.19 | 0.05 |
| Ir | 1 | 2.631 | 9.344 | 39.707 | 78.024 | 143 | 0.19 | 0.05 |
| Ir | 1 | 2.631 | 9.371 | 39.713 | 78.027 | 144 | 0.19 | 0.05 |
| Ir | 1 | 2.663 | 12.275 | 40.229 | 78.287 | 223 | 0.29 | 0.07 |
| Ir | 1 | 2.663 | 12.264 | 40.226 | 78.286 | 223 | 0.29 | 0.07 |
| U | 1 | 2.991 | 6.899 | 39.220 | 77.777 | 84 | not calculated | not calculated |
| U | 1 | 2.897 | 7.194 | 39.260 | 77.798 | 91 | not calculated | not calculated |
| U | 1 | 2.901 | 7.183 | 39.259 | 77.797 | 91 | not calculated | not calculated |
| U | 1 | 2.991 | 6.898 | 39.219 | 77.777 | 84 | not calculated | not calculated |

## Limits

As a test, six supercells were drawn from the harmonic phonons' own distribution of displacements, with zero-point motion. This is the rms force that the harmonic constants miss in them, as a share of the whole, at the first of 100, 300 and 600 K where it passes 40%. A large share need not shift an element's mean frequency much.

| T (K) | All atoms of F1 | Sb | Ir | U |
| --- | --- | --- | --- | --- |
| 600 | 33% | 26% | 34% | 51% |

The motion is harmonic, so the peaks are symmetric. These values have no error bar of their own. As relaxed in the potential, F1 has only the symmetry P1 within the tolerance used, so tensors' entries that DFT's C2/c forbids, and small differences between its equal sites, shouldn't be trusted. This potential isn't exactly invariant under rotation, so that need not be a real distortion. The potential has no spins, so magnetic order, its heat capacity and its coupling to the lattice are left out. For U in F1 51% of the rms force isn't harmonic at 600 K, so that element's motion is rough from there. Neutrons are strongly absorbed by natural Ir, and that absorption is left out.
